# The orderings of LiScAlPbBr9 on framework F2

The nominal charges in LiScAlPbBr9 are Li +1, Sc +3, Al +3, Pb +2 and Br -1. This lists ways in which its elements can be arranged on one framework, each relaxed, atoms and cell together. These energies come from a learned interatomic potential, not from DFT, and are for static structures at zero pressure.

Framework F2 was taken from state S5. In its cell of 52 atoms, Li and Pb share sites, which gives 70 arrangements. With the shared sites taken as alike it has space group P1, and 2 symmetry operations map the cell on itself. Symmetry leaves 38 distinct ones, and all were relaxed. In 9 the atoms left the framework as they relaxed.

The mean cell, in Å and degrees: a 9.727, b 10.200, c 17.077, α 74.7, β 85.0, γ 92.5
Its other atoms, in fractional coordinates:
Sc 0.964 0.205 0.884
Sc 0.569 0.469 0.106
Sc 0.464 0.707 0.883
Sc 0.062 0.964 0.107
Al 0.044 0.358 0.389
Al 0.966 0.807 0.596
Al 0.542 0.851 0.390
Al 0.473 0.309 0.604
Br 0.927 0.333 0.284
Br 0.946 0.152 0.747
Br 0.587 0.520 0.242
Br 0.233 0.283 0.845
Br 0.987 0.223 0.039
Br 0.925 0.252 0.513
Br 0.758 0.775 0.382
Br 0.201 0.616 0.930
Br 0.059 0.584 0.388
Br 0.904 0.453 0.843
Br 0.127 0.718 0.150
Br 0.257 0.368 0.615
Br 0.831 0.557 0.059
Br 0.964 0.579 0.616
Br 0.067 0.915 0.467
Br 0.045 0.949 0.951
Br 0.301 0.393 0.145
Br 0.103 0.856 0.687
Br 0.421 0.821 0.287
Br 0.443 0.656 0.746
Br 0.072 0.021 0.244
Br 0.732 0.784 0.842
Br 0.488 0.724 0.039
Br 0.420 0.754 0.516
Br 0.261 0.280 0.381
Br 0.701 0.116 0.930
Br 0.556 0.081 0.384
Br 0.404 0.954 0.845
Br 0.631 0.220 0.146
Br 0.753 0.867 0.610
Br 0.328 0.056 0.065
Br 0.468 0.080 0.621
Br 0.576 0.418 0.477
Br 0.543 0.450 0.950
Br 0.796 0.886 0.145
Br 0.601 0.348 0.701
The shared sites:
1 0.828 0.509 0.506
2 0.264 0.338 0.995
3 0.863 0.611 0.205
4 0.172 0.552 0.782
5 0.316 0.015 0.509
6 0.766 0.835 0.994
7 0.360 0.114 0.215
8 0.670 0.057 0.783

Each line gives the elements on the shared sites in that order, the space group before relaxing if it isn't P1, the number of arrangements that symmetry makes the same as this one, the relaxed volume in Å³/atom, and the energy in meV per atom above the lowest state of LiScAlPbBr9 that the search found. 

Pb Li Pb Li Pb Li Li Pb, ×2, 31.02, +27.9
Pb Pb Li Li Pb Pb Li Li, ×1, 30.96, +32.3
Li Pb Pb Li Pb Pb Li Li, ×2, 31.04, +26.7
Li Pb Pb Pb Pb Li Li Li, ×2, 31.58, +27.4
Li Pb Li Pb Li Pb Li Pb, ×1, 31.32, +24.3
Li Li Pb Pb Li Pb Pb Li, ×2, 30.75, +16.0
Li Li Li Pb Pb Pb Li Pb, ×2, 31.29, +26.2, left the framework
Li Li Pb Pb Li Pb Li Pb, ×2, 30.95, +16.8
Pb Li Pb Pb Pb Li Li Li, ×2, 31.12, +26.8
Pb Li Li Pb Li Pb Li Pb, ×2, 31.34, +27.5
Li Li Pb Pb Li Li Pb Pb, ×1, 30.58, +2.9
Pb Pb Pb Pb Li Li Li Li, ×2, 31.61, +24.4, left the framework
Li Li Li Pb Pb Pb Pb Li, ×2, 31.65, +29.1
Pb Pb Pb Li Li Pb Li Li, ×2, 31.23, +29.9
Li Pb Pb Li Pb Li Li Pb, ×2, 31.69, +27.0
Li Li Pb Li Li Pb Pb Pb, ×2, 30.98, +18.4
Pb Li Pb Li Pb Li Pb Li, ×1, 30.44, +6.6, left the framework
Pb Li Pb Li Pb Pb Li Li, ×2, 30.67, +19.6, left the framework
Pb Li Li Pb Pb Pb Li Li, ×2, 31.32, +33.8
Pb Li Pb Pb Li Li Li Pb, ×2, 31.18, +19.9
Li Li Pb Pb Pb Pb Li Li, ×2, 31.50, +26.6
Li Pb Pb Pb Li Pb Li Li, ×2, 30.62, +22.7
Li Li Pb Pb Pb Li Pb Li, ×2, 31.13, +14.6
Li Pb Li Li Pb Pb Li Pb, ×2, 31.40, +30.4, left the framework
Li Li Pb Li Pb Pb Pb Li, ×2, 30.80, +15.4, left the framework
Pb Li Pb Li Li Pb Li Pb, ×2, 31.57, +31.4
Li Pb Pb Li Li Pb Pb Li, ×1, 31.50, +27.6, left the framework
Pb Li Li Li Pb Pb Li Pb, ×2, 31.23, +33.9
Li Li Pb Li Pb Pb Li Pb, ×2, 30.80, +22.7
Pb Pb Pb Li Pb Li Li Li, ×2, 31.00, +20.8, left the framework
Li Pb Pb Li Li Pb Li Pb, ×2, 30.65, +24.2
Li Li Pb Li Pb Li Pb Pb, ×2, 31.26, +14.4
Pb Li Pb Li Li Pb Pb Li, ×2, 31.00, +19.0, left the framework
Li Pb Li Pb Pb Pb Li Li, ×2, 31.58, +31.4
Li Pb Pb Pb Li Li Li Pb, ×2, 31.06, +16.5
Li Li Pb Pb Pb Li Li Pb, ×2, 31.17, +17.3
Pb Li Pb Pb Li Pb Li Li, ×2, 31.66, +27.6
Pb Li Li Pb Pb Li Li Pb, ×1, 31.13, +32.2

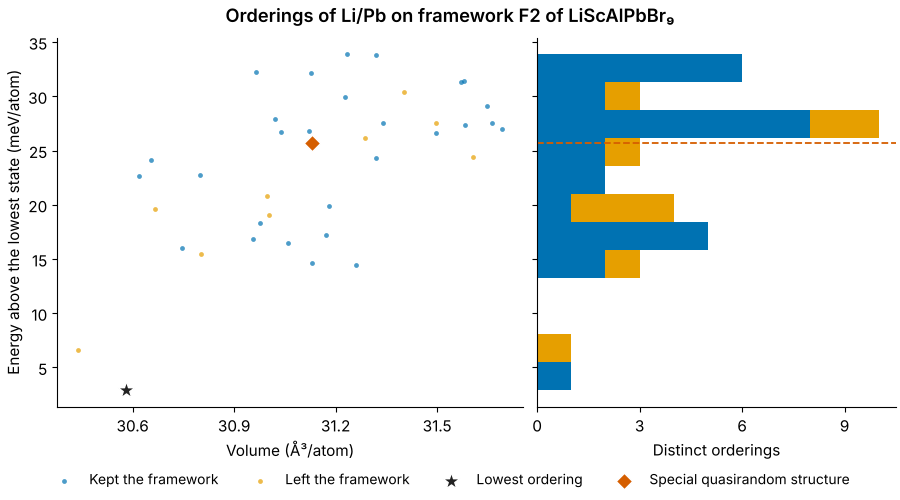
The 38 distinct orderings of Li/Pb in the 52-atom cell of framework F2 lie from +2.9 to +33.9 meV/atom once relaxed. The special quasirandom structure lies at +25.7. The mean over all arrangements is +23.7. In 9 the atoms left the framework.
